# Thermal conductivity of the lattice: HgXe2F6, polymorph S1

The DFT runs are in VASP (r²SCAN+rVV10).

The nominal charges in HgXe2F6 are Hg +2, Xe +2 and F -1.

The phonons here are calculated in the learned interatomic potential that was used for the structure search.

Phonons carry heat in two ways. Each mode travels as a particle until it is scattered, which gives κ = Σ c·v·v·τ/V from its heat capacity c, group velocity v and lifetime τ. Where branches lie closer together than their widths, heat also passes between them like a wave. That second part, the coherence, comes from the terms of the Green–Kubo formula that join two different branches at one wave vector, each weighted by a Lorentzian of their difference in frequency with the sum of their widths. It is negligible in simple crystals, but its share grows with temperature, and it can dominate in large or soft cells. Both need the modes' widths, and so the cubic part of the energy.

## Polymorph S1

The structure (54 atoms in the primitive cell) is at rest in the potential, and its harmonic constants come from a supercell of 3564 atoms.

### How anharmonic it is

Six supercells were drawn at each temperature from the harmonic phonons' own distribution of displacements, with zero-point motion and without modes under 0.3 THz. The measure is the rms of the force that the harmonic constants miss, over the rms of the whole force. The test's supercell is smaller than the phonons', and has harmonic constants of its own. Perturbation theory is taken here to be rough where that passes 0.4.

| T (K) | All atoms | F | Xe | Hg |
| --- | --- | --- | --- | --- |
| 100 | 0.195 | 0.208 | 0.161 | 0.222 |
| 300 | 0.331 | 0.359 | 0.226 | 0.401 |
| 600 | 0.600 | 0.625 | 0.332 | 0.764 |

### Third-order force constants

Each atom of the primitive cell was moved by ±0.03 Å along each axis, together with each atom within 5.99 Å of it, in a supercell of 594 atoms. That took 88,776 supercells. From the force F on a third atom, Φ = −[F(+,+) − F(+,−) − F(−,+) + F(−,−)]/(4h²), where h is the step. The constants were kept for the 58,266 ordered sets of three atoms, the first in the primitive cell, that all lie within that range of one another. They should not depend on the order of the three, and averaging over the orders changed them by 0.60%. They should also sum to zero over any one atom, since moving the whole crystal costs nothing. The cut-off breaks that rule slightly, and restoring it changed them by 0.64%.

### Widths

A mode decays into two others, or merges with one, at a rate given by the golden rule, and its width is that rate over 2π. The sum runs over a mesh of 126 wave vectors, of which 32 are distinct, with tetrahedra for the conservation of energy. Natural isotopes add a width that doesn't depend on temperature. Widths here are full widths in THz, and a lifetime is τ = 1/(2π × width). These are the optical modes at Γ. The rule fails for a mode that is wider than its frequency, and overstates the isotopes' width in a flat branch. No separate long-range electric term is added to the phonons, so the splitting of longitudinal from transverse optical modes is missing at Γ and rough near it.

| Mode | THz | Width at 100 K | 300 K | 600 K | From isotopes | Lifetime at 300 K (ps) |
| --- | --- | --- | --- | --- | --- | --- |
| 4 | 0.21 | 0.0022 | 0.0071 | 0.0143 | 0.0000 | 22.4 |
| 5 | 0.25 | 0.0031 | 0.0098 | 0.0198 | 0.0000 | 16.2 |
| 6 | 0.27 | 0.0024 | 0.0076 | 0.0154 | 0.0000 | 20.8 |
| 7 | 0.29 | 0.0026 | 0.0083 | 0.0167 | 0.0000 | 19.2 |
| 8 | 0.47 | 0.0041 | 0.0134 | 0.0269 | 0.0000 | 11.9 |
| 9 | 0.47 | 0.0083 | 0.0267 | 0.0537 | 0.0000 | 5.97 |
| 10 | 0.52 | 0.0072 | 0.0232 | 0.0467 | 0.0000 | 6.86 |
| 11 | 0.53 | 0.0065 | 0.0211 | 0.0428 | 0.0000 | 7.53 |
| 12 | 0.55 | 0.0084 | 0.0268 | 0.0540 | 0.0000 | 5.93 |
| 13 | 0.59 | 0.0025 | 0.0081 | 0.0164 | 0.0000 | 19.6 |
| 14 | 0.70 | 0.0128 | 0.0413 | 0.0833 | 0.0000 | 3.85 |
| 15 | 0.79 | 0.0150 | 0.0483 | 0.0974 | 0.0000 | 3.29 |
| 16 | 0.80 | 0.0148 | 0.0476 | 0.0959 | 0.0000 | 3.34 |
| 17 | 0.84 | 0.0126 | 0.0409 | 0.0825 | 0.0000 | 3.89 |
| 18 | 0.99 | 0.0154 | 0.0499 | 0.1005 | 0.0000 | 3.19 |
| 19 | 1.04 | 0.0125 | 0.0419 | 0.0850 | 0.0001 | 3.80 |
| 20 | 1.05 | 0.0166 | 0.0541 | 0.1091 | 0.0001 | 2.94 |
| 21 | 1.07 | 0.0127 | 0.0406 | 0.0817 | 0.0001 | 3.92 |
| 22 | 1.08 | 0.0061 | 0.0207 | 0.0421 | 0.0001 | 7.68 |
| 23 | 1.13 | 0.0156 | 0.0508 | 0.1026 | 0.0001 | 3.12 |
| 24 | 1.24 | 0.0194 | 0.0630 | 0.1272 | 0.0001 | 2.52 |
| 25 | 1.34 | 0.0273 | 0.0881 | 0.1777 | 0.0002 | 1.80 |
| 26 | 1.37 | 0.0182 | 0.0606 | 0.1226 | 0.0002 | 2.62 |
| 27 | 1.38 | 0.0194 | 0.0636 | 0.1284 | 0.0003 | 2.49 |
| 28 | 1.43 | 0.0136 | 0.0447 | 0.0904 | 0.0003 | 3.54 |
| 29 | 1.53 | 0.0282 | 0.0918 | 0.1855 | 0.0002 | 1.73 |
| 30 | 1.57 | 0.0124 | 0.0407 | 0.0824 | 0.0003 | 3.88 |
| 31 | 1.59 | 0.0199 | 0.0642 | 0.1295 | 0.0003 | 2.47 |
| 32 | 1.61 | 0.0256 | 0.0847 | 0.1711 | 0.0004 | 1.87 |
| 33 | 1.68 | 0.0262 | 0.0885 | 0.1792 | 0.0003 | 1.79 |
| 34 | 1.75 | 0.0226 | 0.0753 | 0.1527 | 0.0003 | 2.10 |
| 35 | 1.81 | 0.0310 | 0.1013 | 0.2047 | 0.0005 | 1.56 |
| 36 | 1.83 | 0.0277 | 0.0923 | 0.1866 | 0.0004 | 1.72 |
| 37 | 1.88 | 0.0274 | 0.0886 | 0.1787 | 0.0004 | 1.79 |
| 38 | 1.92 | 0.0247 | 0.0836 | 0.1694 | 0.0004 | 1.89 |
| 39 | 1.95 | 0.0360 | 0.1166 | 0.2354 | 0.0004 | 1.36 |
| 40 | 1.99 | 0.0296 | 0.0981 | 0.1989 | 0.0002 | 1.62 |
| 41 | 2.00 | 0.0304 | 0.1020 | 0.2065 | 0.0004 | 1.55 |
| 42 | 2.01 | 0.0347 | 0.1131 | 0.2282 | 0.0004 | 1.40 |
| 43 | 2.12 | 0.0312 | 0.1001 | 0.2016 | 0.0008 | 1.58 |
| 44 | 2.14 | 0.0446 | 0.1418 | 0.2854 | 0.0007 | 1.12 |
| 45 | 2.18 | 0.0321 | 0.1037 | 0.2090 | 0.0014 | 1.51 |
| 46 | 2.20 | 0.0602 | 0.1921 | 0.3870 | 0.0002 | 0.828 |
| 47 | 2.24 | 0.0237 | 0.0821 | 0.1680 | 0.0002 | 1.93 |
| 48 | 2.28 | 0.0418 | 0.1329 | 0.2674 | 0.0010 | 1.19 |
| 49 | 2.41 | 0.0660 | 0.2076 | 0.4175 | 0.0004 | 0.765 |
| 50 | 2.44 | 0.0319 | 0.1002 | 0.2014 | 0.0002 | 1.59 |
| 51 | 2.50 | 0.0694 | 0.2183 | 0.4391 | 0.0002 | 0.729 |
| 52 | 2.55 | 0.0489 | 0.1508 | 0.3026 | 0.0001 | 1.05 |
| 53 | 2.60 | 0.0503 | 0.1560 | 0.3133 | 0.0001 | 1.02 |
| 54 | 2.64 | 0.0455 | 0.1368 | 0.2737 | 0.0001 | 1.16 |
| 55 | 2.68 | 0.0420 | 0.1241 | 0.2479 | 0.0002 | 1.28 |
| 56 | 2.69 | 0.0114 | 0.0348 | 0.0698 | 0.0000 | 4.57 |
| 57 | 2.70 | 0.0510 | 0.1618 | 0.3258 | 0.0001 | 0.983 |
| 58 | 2.77 | 0.1423 | 0.4623 | 0.9335 | 0.0001 | 0.344 |
| 59 | 2.83 | 0.0240 | 0.0720 | 0.1440 | 0.0000 | 2.21 |
| 60 | 2.84 | 0.0832 | 0.2760 | 0.5584 | 0.0002 | 0.576 |
| 61 | 2.85 | 0.0662 | 0.2091 | 0.4208 | 0.0001 | 0.761 |
| 62 | 2.97 | 0.0860 | 0.2672 | 0.5369 | 0.0001 | 0.595 |
| 63 | 2.98 | 0.0567 | 0.1692 | 0.3384 | 0.0001 | 0.941 |
| 64 | 3.00 | 0.1153 | 0.3660 | 0.7373 | 0.0001 | 0.435 |
| 65 | 3.13 | 0.1264 | 0.3906 | 0.7847 | 0.0001 | 0.407 |
| 66 | 3.13 | 0.0983 | 0.2967 | 0.5944 | 0.0001 | 0.536 |
| 67 | 3.19 | 0.2140 | 0.6595 | 1.3239 | 0.0000 | 0.241 |
| 68 | 3.28 | 0.1818 | 0.5601 | 1.1245 | 0.0000 | 0.284 |
| 69 | 3.29 | 0.1252 | 0.3856 | 0.7741 | 0.0000 | 0.413 |
| 70 | 3.37 | 0.1216 | 0.3730 | 0.7484 | 0.0000 | 0.427 |
| 71 | 3.43 | 0.0960 | 0.2975 | 0.5978 | 0.0000 | 0.535 |
| 72 | 3.50 | 0.1113 | 0.3397 | 0.6816 | 0.0000 | 0.468 |
| 73 | 3.52 | 0.1111 | 0.3423 | 0.6874 | 0.0000 | 0.465 |
| 74 | 3.59 | 0.1169 | 0.3588 | 0.7202 | 0.0000 | 0.444 |
| 75 | 3.61 | 0.1137 | 0.3504 | 0.7038 | 0.0000 | 0.454 |
| 76 | 3.70 | 0.1100 | 0.3414 | 0.6864 | 0.0000 | 0.466 |
| 77 | 3.70 | 0.1227 | 0.3746 | 0.7516 | 0.0000 | 0.425 |
| 78 | 3.72 | 0.3723 | 1.1270 | 2.2587 | 0.0000 | 0.141 |
| 79 | 3.85 | 0.1601 | 0.4839 | 0.9699 | 0.0000 | 0.329 |
| 80 | 4.00 | 0.1580 | 0.4836 | 0.9710 | 0.0000 | 0.329 |
| 81 | 4.10 | 0.2720 | 0.8250 | 1.6540 | 0.0000 | 0.193 |
| 82 | 4.10 | 0.1551 | 0.4792 | 0.9632 | 0.0000 | 0.332 |
| 83 | 4.14 | 0.1554 | 0.4804 | 0.9650 | 0.0000 | 0.331 |
| 84 | 4.14 | 0.2150 | 0.6592 | 1.3228 | 0.0000 | 0.241 |
| 85 | 4.18 | 0.2173 | 0.6964 | 1.4051 | 0.0000 | 0.229 |
| 86 | 4.26 | 0.2357 | 0.7509 | 1.5141 | 0.0000 | 0.212 |
| 87 | 4.30 | 0.2099 | 0.6773 | 1.3679 | 0.0000 | 0.235 |
| 88 | 4.45 | 0.2170 | 0.6734 | 1.3535 | 0.0000 | 0.236 |
| 89 | 4.50 | 0.2071 | 0.6575 | 1.3252 | 0.0000 | 0.242 |
| 90 | 4.51 | 0.2206 | 0.6978 | 1.4058 | 0.0000 | 0.228 |
| 91 | 4.96 | 0.1914 | 0.5606 | 1.1200 | 0.0001 | 0.284 |
| 92 | 4.97 | 0.1925 | 0.5637 | 1.1262 | 0.0001 | 0.282 |
| 93 | 6.05 | 0.3264 | 0.9402 | 1.8761 | 0.0000 | 0.169 |
| 94 | 6.13 | 0.2449 | 0.6910 | 1.3764 | 0.0000 | 0.230 |
| 95 | 6.21 | 0.1671 | 0.4653 | 0.9270 | 0.0000 | 0.342 |
| 96 | 6.23 | 0.1605 | 0.4474 | 0.8910 | 0.0000 | 0.356 |
| 97 | 6.26 | 0.0274 | 0.0760 | 0.1513 | 0.0002 | 2.09 |
| 98 | 6.26 | 0.1343 | 0.3713 | 0.7386 | 0.0000 | 0.429 |
| 99 | 6.31 | 0.0145 | 0.0410 | 0.0816 | 0.0002 | 3.86 |
| 100 | 6.33 | 0.0076 | 0.0210 | 0.0417 | 0.0002 | 7.49 |
| 101 | 6.40 | 0.0258 | 0.0703 | 0.1394 | 0.0002 | 2.26 |
| 102 | 6.43 | 0.0211 | 0.0569 | 0.1128 | 0.0003 | 2.78 |
| 103 | 6.52 | 0.0403 | 0.1082 | 0.2139 | 0.0003 | 1.47 |
| 104 | 6.56 | 0.0378 | 0.1009 | 0.1997 | 0.0003 | 1.57 |
| 105 | 6.63 | 0.2330 | 0.6869 | 1.3844 | 0.0000 | 0.232 |
| 106 | 6.63 | 0.0670 | 0.1763 | 0.3480 | 0.0004 | 0.900 |
| 107 | 6.72 | 0.0582 | 0.1553 | 0.3075 | 0.0002 | 1.02 |
| 108 | 6.75 | 0.0947 | 0.2452 | 0.4829 | 0.0006 | 0.647 |
| 109 | 6.87 | 0.1492 | 0.3819 | 0.7511 | 0.0006 | 0.416 |
| 110 | 6.88 | 0.1134 | 0.2953 | 0.5828 | 0.0006 | 0.538 |
| 111 | 6.97 | 0.1294 | 0.3318 | 0.6527 | 0.0003 | 0.479 |
| 112 | 6.98 | 0.2725 | 0.7923 | 1.5942 | 0.0000 | 0.201 |
| 113 | 7.05 | 0.0986 | 0.2534 | 0.4992 | 0.0003 | 0.627 |
| 114 | 7.06 | 0.1081 | 0.2780 | 0.5470 | 0.0005 | 0.572 |
| 115 | 7.13 | 0.0688 | 0.1774 | 0.3492 | 0.0005 | 0.895 |
| 116 | 7.18 | 0.0302 | 0.0768 | 0.1510 | 0.0002 | 2.07 |
| 117 | 7.20 | 0.0622 | 0.1592 | 0.3134 | 0.0005 | 0.997 |
| 118 | 7.22 | 0.0196 | 0.0494 | 0.0971 | 0.0002 | 3.20 |
| 119 | 7.30 | 0.1679 | 0.4713 | 0.9435 | 0.0002 | 0.338 |
| 120 | 7.33 | 0.1332 | 0.3683 | 0.7353 | 0.0003 | 0.432 |
| 121 | 7.41 | 0.0325 | 0.0818 | 0.1609 | 0.0003 | 1.94 |
| 122 | 7.47 | 0.0442 | 0.1098 | 0.2153 | 0.0005 | 1.44 |
| 123 | 7.61 | 0.2587 | 0.7311 | 1.4663 | 0.0000 | 0.218 |
| 124 | 7.80 | 0.2445 | 0.6836 | 1.3676 | 0.0000 | 0.233 |
| 125 | 7.95 | 0.1947 | 0.5100 | 1.0095 | 0.0003 | 0.312 |
| 126 | 7.95 | 0.2022 | 0.5274 | 1.0433 | 0.0003 | 0.302 |
| 127 | 9.46 | 0.3568 | 1.1518 | 2.3406 | 0.0000 | 0.138 |
| 128 | 10.04 | 0.3070 | 0.9987 | 2.0328 | 0.0000 | 0.159 |
| 129 | 10.91 | 0.2664 | 0.7519 | 1.5033 | 0.0000 | 0.212 |
| 130 | 11.89 | 0.2175 | 0.6002 | 1.1963 | 0.0000 | 0.265 |
| 131 | 12.83 | 0.2811 | 0.7281 | 1.4382 | 0.0000 | 0.219 |
| 132 | 13.85 | 0.1263 | 0.3111 | 0.6077 | 0.0000 | 0.511 |
| 133 | 14.40 | 0.0971 | 0.2320 | 0.4507 | 0.0002 | 0.686 |
| 134 | 14.45 | 0.1405 | 0.3331 | 0.6466 | 0.0003 | 0.477 |
| 135 | 15.06 | 0.0844 | 0.2218 | 0.4367 | 0.0001 | 0.717 |
| 136 | 15.10 | 0.0097 | 0.0184 | 0.0343 | 0.0000 | 8.65 |
| 137 | 15.11 | 0.0180 | 0.0401 | 0.0771 | 0.0001 | 3.96 |
| 138 | 15.11 | 0.0120 | 0.0217 | 0.0401 | 0.0000 | 7.34 |
| 139 | 15.12 | 0.0095 | 0.0172 | 0.0319 | 0.0001 | 9.20 |
| 140 | 15.12 | 0.0066 | 0.0122 | 0.0227 | 0.0002 | 12.8 |
| 141 | 15.16 | 0.0117 | 0.0300 | 0.0589 | 0.0003 | 5.25 |
| 142 | 15.20 | 0.0037 | 0.0091 | 0.0177 | 0.0002 | 17.1 |
| 143 | 15.28 | 0.0121 | 0.0294 | 0.0570 | 0.0006 | 5.31 |
| 144 | 15.33 | 0.0326 | 0.0770 | 0.1489 | 0.0005 | 2.05 |
| 145 | 15.45 | 0.0675 | 0.1637 | 0.3172 | 0.0005 | 0.969 |
| 146 | 15.47 | 0.0668 | 0.1470 | 0.2810 | 0.0007 | 1.08 |
| 147 | 15.61 | 0.0711 | 0.1582 | 0.3028 | 0.0000 | 1.01 |
| 148 | 15.69 | 0.1483 | 0.3530 | 0.6822 | 0.0005 | 0.450 |
| 149 | 15.94 | 0.0571 | 0.1289 | 0.2471 | 0.0012 | 1.22 |
| 150 | 15.98 | 0.0707 | 0.1696 | 0.3280 | 0.0008 | 0.934 |
| 151 | 16.18 | 0.0483 | 0.1120 | 0.2155 | 0.0006 | 1.41 |
| 152 | 16.31 | 0.0612 | 0.1521 | 0.2959 | 0.0005 | 1.04 |
| 153 | 16.56 | 0.0606 | 0.1550 | 0.3026 | 0.0004 | 1.02 |
| 154 | 16.62 | 0.1375 | 0.3088 | 0.5902 | 0.0003 | 0.515 |
| 155 | 16.79 | 0.0665 | 0.1640 | 0.3183 | 0.0002 | 0.969 |
| 156 | 16.97 | 0.0475 | 0.1157 | 0.2239 | 0.0001 | 1.37 |
| 157 | 17.11 | 0.0392 | 0.0952 | 0.1840 | 0.0001 | 1.67 |
| 158 | 17.25 | 0.0275 | 0.0657 | 0.1266 | 0.0001 | 2.42 |
| 159 | 17.33 | 0.0189 | 0.0447 | 0.0861 | 0.0000 | 3.56 |
| 160 | 17.48 | 0.0160 | 0.0368 | 0.0705 | 0.0000 | 4.32 |
| 161 | 17.74 | 0.0107 | 0.0240 | 0.0458 | 0.0000 | 6.62 |
| 162 | 17.94 | 0.0089 | 0.0193 | 0.0367 | 0.0000 | 8.22 |

Over the whole mesh at 300 K, with the branches numbered by frequency and the means weighted by heat capacity:

| Branch | Mean THz | Heat capacity (kJ/(m³ K)) | Mean speed (km/s) | Mean width (THz) | Particle conductivity (mW/(m K)) |
| --- | --- | --- | --- | --- | --- |
| 1 | 0.81 | 13.6 | 0.983 | 0.1177 | 22.8 |
| 2 | 0.84 | 13.6 | 0.867 | 0.1229 | 13.0 |
| 3 | 0.99 | 13.8 | 0.789 | 0.0833 | 13.9 |
| 4 | 1.02 | 13.9 | 0.780 | 0.0770 | 13.0 |
| 5 | 1.06 | 13.9 | 0.723 | 0.0832 | 12.1 |
| 6 | 1.09 | 13.9 | 0.769 | 0.0706 | 9.4 |
| 7 | 1.12 | 13.9 | 0.773 | 0.0657 | 13.3 |
| 8 | 1.14 | 13.9 | 0.688 | 0.0778 | 11.3 |
| 9 | 1.19 | 13.9 | 0.715 | 0.0718 | 7.9 |
| 10 | 1.20 | 13.9 | 0.757 | 0.0644 | 11.7 |
| 11 | 1.24 | 13.9 | 0.642 | 0.0739 | 9.5 |
| 12 | 1.26 | 13.9 | 0.700 | 0.0784 | 10.4 |
| 13 | 1.30 | 13.9 | 0.671 | 0.0810 | 7.1 |
| 14 | 1.32 | 13.9 | 0.712 | 0.0734 | 8.9 |
| 15 | 1.35 | 13.8 | 0.663 | 0.0800 | 6.5 |
| 16 | 1.38 | 13.8 | 0.621 | 0.0858 | 6.2 |
| 17 | 1.42 | 13.8 | 0.566 | 0.0899 | 8.5 |
| 18 | 1.45 | 13.8 | 0.538 | 0.1011 | 4.2 |
| 19 | 1.49 | 13.8 | 0.533 | 0.0970 | 6.5 |
| 20 | 1.51 | 13.8 | 0.449 | 0.1036 | 3.6 |
| 21 | 1.55 | 13.8 | 0.412 | 0.1010 | 3.0 |
| 22 | 1.58 | 13.8 | 0.496 | 0.1083 | 3.1 |
| 23 | 1.60 | 13.8 | 0.512 | 0.1090 | 3.0 |
| 24 | 1.63 | 13.8 | 0.456 | 0.1144 | 3.6 |
| 25 | 1.66 | 13.8 | 0.533 | 0.0942 | 4.8 |
| 26 | 1.68 | 13.8 | 0.406 | 0.1044 | 2.2 |
| 27 | 1.72 | 13.8 | 0.452 | 0.1071 | 2.4 |
| 28 | 1.74 | 13.8 | 0.482 | 0.1154 | 2.0 |
| 29 | 1.77 | 13.8 | 0.434 | 0.1137 | 1.7 |
| 30 | 1.80 | 13.8 | 0.606 | 0.1221 | 3.7 |
| 31 | 1.82 | 13.8 | 0.404 | 0.1175 | 1.6 |
| 32 | 1.84 | 13.8 | 0.461 | 0.1088 | 1.9 |
| 33 | 1.87 | 13.8 | 0.516 | 0.1228 | 2.4 |
| 34 | 1.90 | 13.8 | 0.463 | 0.1303 | 1.9 |
| 35 | 1.94 | 13.8 | 0.436 | 0.1325 | 1.5 |
| 36 | 1.96 | 13.8 | 0.495 | 0.1352 | 2.2 |
| 37 | 2.03 | 13.8 | 0.450 | 0.1345 | 1.6 |
| 38 | 2.05 | 13.8 | 0.388 | 0.1530 | 1.0 |
| 39 | 2.09 | 13.8 | 0.455 | 0.1375 | 1.5 |
| 40 | 2.11 | 13.8 | 0.444 | 0.1426 | 1.3 |
| 41 | 2.14 | 13.8 | 0.385 | 0.1586 | 1.0 |
| 42 | 2.16 | 13.8 | 0.318 | 0.1663 | 0.6 |
| 43 | 2.19 | 13.8 | 0.429 | 0.1804 | 1.0 |
| 44 | 2.22 | 13.8 | 0.306 | 0.1709 | 0.6 |
| 45 | 2.24 | 13.8 | 0.333 | 0.1792 | 0.6 |
| 46 | 2.26 | 13.8 | 0.362 | 0.2065 | 0.8 |
| 47 | 2.28 | 13.8 | 0.290 | 0.2145 | 0.4 |
| 48 | 2.31 | 13.7 | 0.281 | 0.2230 | 0.4 |
| 49 | 2.34 | 13.7 | 0.370 | 0.2304 | 0.6 |
| 50 | 2.38 | 13.7 | 0.342 | 0.2175 | 0.6 |
| 51 | 2.46 | 13.7 | 0.463 | 0.2937 | 0.8 |
| 52 | 2.50 | 13.7 | 0.402 | 0.2800 | 0.6 |
| 53 | 2.61 | 13.7 | 0.400 | 0.2783 | 0.6 |
| 54 | 2.66 | 13.7 | 0.452 | 0.2821 | 0.7 |
| 55 | 2.72 | 13.7 | 0.439 | 0.2539 | 0.8 |
| 56 | 2.77 | 13.7 | 0.434 | 0.2580 | 0.8 |
| 57 | 2.82 | 13.7 | 0.589 | 0.2716 | 1.3 |
| 58 | 2.87 | 13.7 | 0.522 | 0.2854 | 1.0 |
| 59 | 2.92 | 13.7 | 0.581 | 0.2911 | 1.1 |
| 60 | 2.96 | 13.6 | 0.552 | 0.2915 | 1.1 |
| 61 | 3.01 | 13.6 | 0.603 | 0.3350 | 1.0 |
| 62 | 3.06 | 13.6 | 0.628 | 0.2952 | 1.6 |
| 63 | 3.11 | 13.6 | 0.544 | 0.3409 | 0.8 |
| 64 | 3.15 | 13.6 | 0.556 | 0.3492 | 0.9 |
| 65 | 3.19 | 13.6 | 0.454 | 0.3708 | 0.6 |
| 66 | 3.23 | 13.6 | 0.588 | 0.3602 | 0.9 |
| 67 | 3.27 | 13.6 | 0.498 | 0.3740 | 0.6 |
| 68 | 3.30 | 13.6 | 0.550 | 0.4073 | 0.7 |
| 69 | 3.37 | 13.6 | 0.473 | 0.3950 | 0.6 |
| 70 | 3.40 | 13.6 | 0.432 | 0.3979 | 0.5 |
| 71 | 3.45 | 13.6 | 0.514 | 0.4327 | 0.6 |
| 72 | 3.49 | 13.5 | 0.445 | 0.4400 | 0.4 |
| 73 | 3.59 | 13.5 | 0.355 | 0.4225 | 0.3 |
| 74 | 3.62 | 13.5 | 0.372 | 0.4255 | 0.3 |
| 75 | 3.67 | 13.5 | 0.308 | 0.4913 | 0.2 |
| 76 | 3.69 | 13.5 | 0.319 | 0.4600 | 0.2 |
| 77 | 3.75 | 13.5 | 0.293 | 0.4962 | 0.2 |
| 78 | 3.80 | 13.5 | 0.390 | 0.4979 | 0.4 |
| 79 | 3.85 | 13.5 | 0.526 | 0.4881 | 0.6 |
| 80 | 3.91 | 13.5 | 0.288 | 0.4980 | 0.2 |
| 81 | 3.96 | 13.4 | 0.353 | 0.4787 | 0.3 |
| 82 | 4.01 | 13.4 | 0.364 | 0.4434 | 0.3 |
| 83 | 4.19 | 13.4 | 0.380 | 0.7889 | 0.2 |
| 84 | 4.21 | 13.4 | 0.352 | 0.7691 | 0.2 |
| 85 | 4.56 | 13.3 | 0.455 | 0.6120 | 0.3 |
| 86 | 4.59 | 13.3 | 0.403 | 0.6187 | 0.3 |
| 87 | 4.75 | 13.3 | 0.538 | 0.6612 | 0.5 |
| 88 | 4.86 | 13.2 | 0.595 | 0.6699 | 0.5 |
| 89 | 4.94 | 13.2 | 0.668 | 0.6078 | 0.8 |
| 90 | 5.03 | 13.2 | 0.583 | 0.6477 | 0.7 |
| 91 | 5.21 | 13.1 | 0.747 | 0.5941 | 0.9 |
| 92 | 5.40 | 13.1 | 0.827 | 0.6712 | 0.9 |
| 93 | 5.68 | 13.0 | 0.744 | 0.6989 | 0.9 |
| 94 | 5.85 | 12.9 | 0.729 | 0.6341 | 0.8 |
| 95 | 6.04 | 12.9 | 0.699 | 0.5867 | 0.8 |
| 96 | 6.19 | 12.8 | 0.790 | 0.5372 | 1.3 |
| 97 | 6.37 | 12.8 | 0.409 | 0.2135 | 1.9 |
| 98 | 6.43 | 12.7 | 0.547 | 0.2493 | 2.1 |
| 99 | 6.50 | 12.7 | 0.533 | 0.1994 | 2.2 |
| 100 | 6.54 | 12.7 | 0.521 | 0.3059 | 1.5 |
| 101 | 6.61 | 12.7 | 0.352 | 0.3253 | 0.8 |
| 102 | 6.66 | 12.7 | 0.400 | 0.3251 | 0.6 |
| 103 | 6.71 | 12.6 | 0.323 | 0.2629 | 0.6 |
| 104 | 6.75 | 12.6 | 0.414 | 0.2752 | 0.7 |
| 105 | 6.80 | 12.6 | 0.295 | 0.2238 | 0.6 |
| 106 | 6.82 | 12.6 | 0.246 | 0.1892 | 0.3 |
| 107 | 6.88 | 12.6 | 0.323 | 0.2282 | 0.4 |
| 108 | 6.90 | 12.6 | 0.320 | 0.2238 | 0.4 |
| 109 | 6.94 | 12.6 | 0.268 | 0.3025 | 0.2 |
| 110 | 6.96 | 12.6 | 0.330 | 0.2068 | 0.7 |
| 111 | 7.01 | 12.5 | 0.421 | 0.3578 | 0.4 |
| 112 | 7.03 | 12.5 | 0.392 | 0.3897 | 0.4 |
| 113 | 7.09 | 12.5 | 0.308 | 0.3274 | 0.3 |
| 114 | 7.11 | 12.5 | 0.366 | 0.3433 | 0.9 |
| 115 | 7.16 | 12.5 | 0.417 | 0.3362 | 0.5 |
| 116 | 7.18 | 12.5 | 0.306 | 0.2793 | 0.3 |
| 117 | 7.26 | 12.4 | 0.350 | 0.2512 | 0.4 |
| 118 | 7.28 | 12.4 | 0.413 | 0.2599 | 0.6 |
| 119 | 7.37 | 12.4 | 0.300 | 0.2833 | 0.3 |
| 120 | 7.39 | 12.4 | 0.311 | 0.2549 | 0.3 |
| 121 | 7.45 | 12.4 | 0.311 | 0.2524 | 0.3 |
| 122 | 7.48 | 12.4 | 0.345 | 0.2853 | 0.4 |
| 123 | 7.54 | 12.3 | 0.362 | 0.3253 | 0.4 |
| 124 | 7.59 | 12.3 | 0.425 | 0.3841 | 0.7 |
| 125 | 7.92 | 12.2 | 0.315 | 0.4055 | 0.2 |
| 126 | 7.93 | 12.2 | 0.370 | 0.4061 | 0.3 |
| 127 | 11.44 | 10.6 | 2.352 | 0.7604 | 4.7 |
| 128 | 11.78 | 10.4 | 2.029 | 0.7105 | 3.7 |
| 129 | 12.30 | 10.2 | 1.633 | 0.6932 | 2.5 |
| 130 | 12.78 | 9.9 | 1.108 | 0.5911 | 1.4 |
| 131 | 13.39 | 9.6 | 0.569 | 0.5040 | 0.6 |
| 132 | 13.57 | 9.5 | 0.565 | 0.4444 | 0.5 |
| 133 | 14.19 | 9.2 | 0.374 | 0.3462 | 0.7 |
| 134 | 14.28 | 9.2 | 0.590 | 0.3594 | 4.5 |
| 135 | 14.52 | 9.0 | 0.794 | 0.1650 | 5.8 |
| 136 | 14.67 | 9.0 | 0.877 | 0.2128 | 3.4 |
| 137 | 14.80 | 8.9 | 0.718 | 0.1721 | 2.3 |
| 138 | 14.87 | 8.9 | 0.584 | 0.1159 | 7.5 |
| 139 | 14.96 | 8.8 | 0.584 | 0.0874 | 4.3 |
| 140 | 15.00 | 8.8 | 0.550 | 0.0796 | 4.4 |
| 141 | 15.05 | 8.8 | 0.333 | 0.0323 | 5.1 |
| 142 | 15.07 | 8.8 | 0.343 | 0.0315 | 5.5 |
| 143 | 15.11 | 8.7 | 0.239 | 0.0303 | 2.0 |
| 144 | 15.13 | 8.7 | 0.191 | 0.0196 | 1.9 |
| 145 | 15.16 | 8.7 | 0.194 | 0.0252 | 1.2 |
| 146 | 15.18 | 8.7 | 0.287 | 0.0281 | 1.7 |
| 147 | 15.21 | 8.7 | 0.215 | 0.0304 | 1.1 |
| 148 | 15.23 | 8.7 | 0.280 | 0.0398 | 2.4 |
| 149 | 15.27 | 8.6 | 0.428 | 0.0557 | 4.2 |
| 150 | 15.29 | 8.6 | 0.502 | 0.0655 | 2.3 |
| 151 | 15.35 | 8.6 | 0.586 | 0.0501 | 6.1 |
| 152 | 15.39 | 8.6 | 0.744 | 0.0803 | 10.1 |
| 153 | 15.46 | 8.6 | 0.730 | 0.0561 | 6.3 |
| 154 | 15.50 | 8.5 | 0.670 | 0.0373 | 12.2 |
| 155 | 15.58 | 8.5 | 0.818 | 0.0362 | 13.8 |
| 156 | 15.60 | 8.5 | 0.853 | 0.0392 | 12.1 |
| 157 | 15.69 | 8.4 | 1.012 | 0.0314 | 20.9 |
| 158 | 15.71 | 8.4 | 0.998 | 0.0358 | 21.6 |
| 159 | 15.78 | 8.4 | 1.062 | 0.0274 | 37.0 |
| 160 | 15.79 | 8.4 | 1.041 | 0.0287 | 40.9 |
| 161 | 16.11 | 8.2 | 0.858 | 0.2049 | 9.9 |
| 162 | 16.12 | 8.2 | 0.823 | 0.2054 | 3.1 |

The heat capacity comes to 2.00 MJ/(m³ K), and the last column to 0.571 W/(m K). The mean mode moves at 0.53 km/s and has a width of 0.27 THz, against a mean spacing between branches of 17.81/162 = 0.11 THz. Weighted by the particle conductivity, the median speed is 1.18 km/s, the median lifetime 3.4 ps and the median mean free path 4.7 nm.

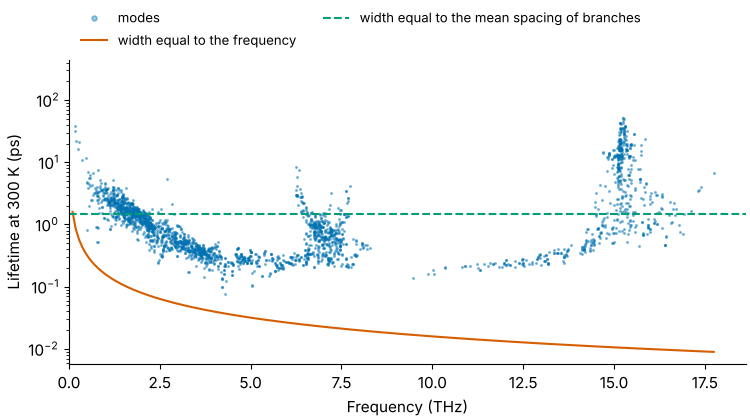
The lifetimes at 300 K of 2,500 modes of S1, picked at random from the mesh's distinct wave vectors. Modes below the dashed line overlap their neighbours, as do some above it where branches crowd. Below the solid line a mode would hardly oscillate, and none of those drawn lies there.

### The conductivity

Conductivities are in W/(m K). x, y and z are the Cartesian axes in which the conventional cell's unit vectors are a = (1.000, 0.000, 0.000), b = (0.000, 1.000, 0.000), c = (0.000, 0.000, 1.000).

| T (K) | xx | yy | zz | yz | xz | xy | Mean as particles | Mean between branches | Mean in total | Width ÷ frequency, capped at 100%, mean by heat capacity |
| --- | --- | --- | --- | --- | --- | --- | --- | --- | --- | --- |
| 50 | 2.333 | 2.408 | 1.859 | 0.000 | 0.000 | 0.000 | 1.966 | 0.234 | 2.200 | 1.2% |
| 100 | 1.286 | 1.322 | 1.257 | 0.000 | 0.000 | 0.000 | 0.943 | 0.346 | 1.288 | 2.7% |
| 150 | 1.080 | 1.139 | 1.163 | 0.000 | 0.000 | 0.000 | 0.735 | 0.392 | 1.128 | 3.9% |
| 200 | 1.013 | 1.098 | 1.143 | 0.000 | 0.000 | 0.000 | 0.666 | 0.419 | 1.085 | 5.0% |
| 300 | 0.911 | 1.012 | 1.112 | 0.000 | 0.000 | 0.000 | 0.571 | 0.441 | 1.012 | 7.1% |
| 400 | 0.815 | 0.906 | 1.072 | 0.000 | 0.000 | 0.000 | 0.486 | 0.445 | 0.931 | 9.3% |
| 500 | 0.734 | 0.810 | 1.034 | 0.000 | 0.000 | 0.000 | 0.416 | 0.443 | 0.860 | 11.5% |
| 600 | 0.670 | 0.731 | 1.003 | 0.000 | 0.000 | 0.000 | 0.362 | 0.440 | 0.801 | 13.7% |
| 750 | 0.597 | 0.639 | 0.968 | 0.000 | 0.000 | 0.000 | 0.300 | 0.434 | 0.735 | 16.9% |
| 900 | 0.544 | 0.570 | 0.943 | 0.000 | 0.000 | 0.000 | 0.256 | 0.430 | 0.685 | 20.2% |

At 300 K the principal values are 0.911, 1.01 and 1.11, and the terms between branches give 44% of the mean. From 300 to 600 K the mean goes as T to the power −0.34, where particles with a classical heat capacity would give −1. The value at 50 K hangs on few modes, and is the least sure.

With the heat capacity C, the mean conductivity gives the diffusivity κ/C, which sets how fast a change of temperature spreads, and the effusivity √(κC), which sets how much heat a surface takes up.

| T (K) | κ (W/(m K)) | C (MJ/(m³ K)) | Diffusivity (mm²/s) | Effusivity (W √s/(m² K)) |
| --- | --- | --- | --- | --- |
| 100 | 1.29 | 1.34 | 0.963 | 1310 |
| 300 | 1.01 | 2.00 | 0.505 | 1420 |
| 600 | 0.801 | 2.18 | 0.368 | 1320 |

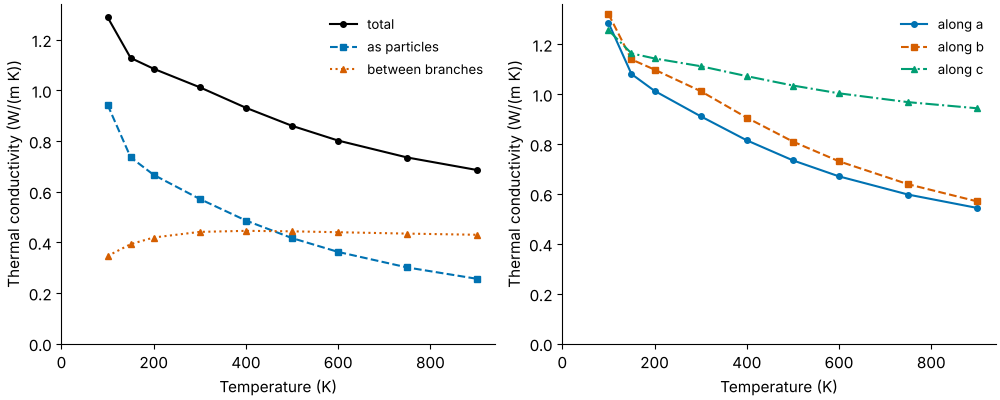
The lattice's thermal conductivity of S1, from the first run (on a mesh, with Lorentzian lines), as the mean over directions with its two parts (left), and in total along the conventional cell's axes (right).

### Which phonons carry it

| Frequency (THz) | Particle conductivity at 300 K (mW/(m K)) |
| --- | --- |
| 0.00 to 0.91 | 104.0 |
| 0.91 to 1.82 | 126.6 |
| 1.82 to 2.74 | 25.9 |
| 2.74 to 3.65 | 15.2 |
| 3.65 to 4.56 | 3.3 |
| 4.56 to 5.47 | 4.3 |
| 5.47 to 6.38 | 6.6 |
| 6.38 to 7.29 | 14.1 |
| 7.29 to 8.21 | 3.2 |
| 8.21 to 9.12 | 0.1 |
| 9.12 to 10.03 | 0.4 |
| 10.03 to 10.94 | 1.7 |
| 10.94 to 11.85 | 4.1 |
| 11.85 to 12.77 | 5.2 |
| 12.77 to 13.68 | 1.8 |
| 13.68 to 14.59 | 4.4 |
| 14.59 to 15.50 | 94.1 |
| 15.50 to 16.41 | 135.4 |
| 16.41 to 17.32 | 12.3 |
| 17.32 to 18.24 | 8.1 |

| Mean free path up to (nm) | Share of the particle conductivity |
| --- | --- |
| 0.12 | 0.3% |
| 0.24 | 2.1% |
| 0.48 | 7.9% |
| 0.96 | 15.8% |
| 1.9 | 26.2% |
| 3.9 | 44.7% |
| 7.7 | 63.4% |
| 15 | 81.7% |
| 31 | 96.1% |

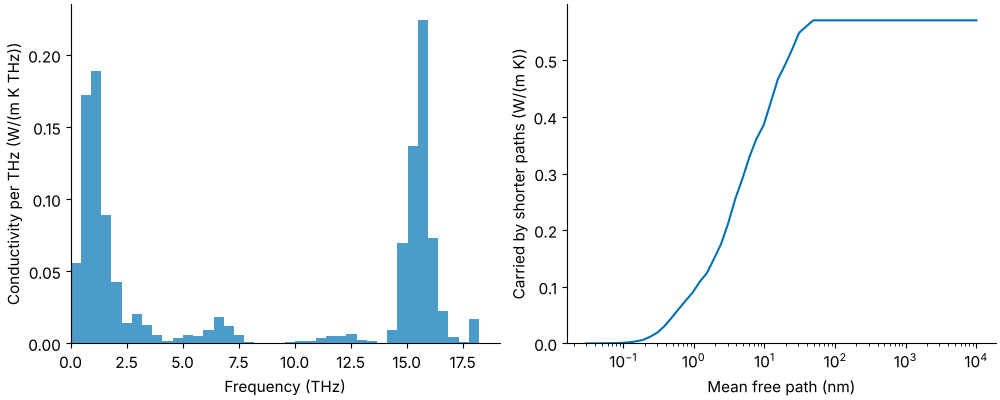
Which phonons of S1 carry the particle part of the conductivity at 300 K, by frequency (left) and accumulated over mean free path (right). Half of it comes from under 6.4 THz, and half from paths shorter than 4.7 nm.

Walls a distance L apart add a rate of about v/L to each mode. This is the mean conductivity with them, taking the terms between branches as unchanged, beside that of an isotopically pure crystal.

| T (K) | Large crystal | L = 10 nm | L = 30 nm | L = 100 nm | L = 1,000 nm | No isotopes |
| --- | --- | --- | --- | --- | --- | --- |
| 100 | 1.29 | 0.822 | 1.01 | 1.16 | 1.27 | 1.31 |
| 300 | 1.01 | 0.810 | 0.906 | 0.970 | 1.01 | 1.06 |
| 600 | 0.801 | 0.703 | 0.754 | 0.784 | 0.799 | 0.820 |

### Convergence

At 300 K, as means over directions in W/(m K):

| Run | Wave vectors | Range of the constants (Å) | As particles | Between branches | Total |
| --- | --- | --- | --- | --- | --- |
| Main | 126 | 5.99 | 0.571 | 0.441 | 1.012 |
| Coarser mesh | 36 | 5.99 | 0.428 | 0.483 | 0.911 |
| Coarser mesh and shorter range | 36 | 4.92 | 0.417 | 0.477 | 0.893 |

The bar below also uses the test against r²SCAN+rVV10 that was made for the thermal expansion, in which the potential's harmonic forces were 0.98 times DFT's, and its anharmonic ones 0.97 times.

The runs' differences give an error bar on the mean at 300 K. Where the finer mesh gives more, what a mesh misses is taken to go as its spacing. The particle part goes as the harmonic constants to the power 3.5, over the square of the cubic ones, and the coherence roughly as the root of the harmonic ones. Scaling each set to match DFT's forces gives the last two rows.

| Source | Arithmetic | Change (W/(m K)) |
| --- | --- | --- |
| Mesh, carried on to an endless one | (1.012 − 0.911)/(∛(126/36) − 1) | 0.195 |
| Range of the constants | 0.893 − 0.911 | −0.018 |
| The potential against DFT, in the particle part | 0.571 × (0.97²/0.98^3.5 − 1) | 0.006 |
| The potential against DFT, in the coherence | 0.441 × (1/√0.98 − 1) | 0.004 |

The root of the sum of their squares is 0.196 W/(m K).

A finite mesh misses the longest sound waves, and relaxation times treat collisions that keep the crystal momentum as if they resisted the flow. Both tend to make the value too low, and leaving out four-phonon scattering and defects makes it too high.

## The polymorph's values

At 300 K the mean is 1.01 ± 0.20 W/(m K). That bar is the mean's alone, and covers the mesh and the range of the third-order constants, and the potential's difference from DFT. It doesn't cover the harmonic supercell's size, four-phonon scattering, the shift of frequencies with temperature or defects, which may matter more.

At 300 K S1 conducts 0.911, 1.01 and 1.11 W/(m K) along its conventional axes a, b and c. Half of its particle part comes from mean free paths under 4.7 nm, and grains of 30 nm would bring the mean down to 0.906 W/(m K).

The formula for the coherence counts beating within one layer, chain or molecular unit as flow, even where no force joins that unit to the next. So it can overstate the conductivity across weak bonds, and with it the mean, which the bar doesn't cover. With the force constants interpolated between the supercell's own wave vectors, S1 has imaginary modes down to 0.41i THz, which are left out of any sum that meets them. At q = (−1/18, 1/9, 2/9) in the conventional cell's reciprocal axes, interpolation gives 0.39i THz, and a supercell that holds that wave vector gives 0.35 THz. So that mode is an artefact of the interpolation. False softness tends to overstate the atoms' thermal motion, and makes other values that hang on the lowest modes less sure. In S1 60% of the rms force at 600 K isn't harmonic, so its values at that temperature and above are rough. For Hg in S1 40% of the rms force isn't harmonic at 300 K, so that element's motion is rough from there. No separate long-range electric term is added to the phonons, so the splitting of longitudinal from transverse optical modes is missing at Γ and rough near it. The values are for a perfect crystal, and assume that the phase survives at each temperature.




Further known sources of error: the mesh of k-points or wave vectors.